# Band edges against the vacuum: Mg5Zn8Sn5O4F28, polymorph F1

The nominal charges in Mg5Zn8Sn5O4F28 are Mg +2, Zn +2, Sn +2, O -2 and F -1.

## Set-up

The slabs are cut from polymorph F1, in its state F1-1, as DFT relaxed it. The slabs are those of the surface energies, with the same indices.

A crystal's levels have no zero of their own, so a slab ties them to the vacuum. A thin slab's own levels are moved by its faces and by confinement, so the crystal's edges are carried into it instead, by the potential at the cores of the atoms in its middle. The ionisation energy runs from the valence top to the vacuum, and the electron affinity from the conduction bottom. Both depend on the face, through its dipole.

## The crystal

In r²SCAN+rVV10 on a 4×3×3 mesh, VASP printed the potential at each atom's core, and the levels at the k-points of the two edges:

```
 average (electrostatic) potential at core
       1-120.8528       2-120.8566       3-120.7172       4-120.6128       5-119.2624
       6-119.4673       7-118.8561       8-119.6623       9-119.3335      10-119.4112
      11-119.1740      12-119.4043      13-119.5414      14-120.0825      15-119.0801
      16-118.8258      17-119.6593      18-119.4971      19-119.1448      20-119.7797
      21-119.2012      22-119.3667      23-119.4913      24-119.8661      25-119.3787
      26-119.3049      27-119.6516      28-119.4510      29-119.1813      30-119.4315
      31-119.2877      32-119.4517      33 -40.0217      34 -39.8757      35 -39.9843
      36 -40.2523      37 -39.9161      38 -69.6580      39 -69.5186      40 -69.6171
      41 -69.9278      42 -69.9489      43 -69.7584      44 -69.4828      45 -69.6808
      46 -82.9198      47 -82.9527      48 -82.3454      49 -82.6876      50 -82.1891

 k-point     3 :       0.5000    0.0000    0.0000
  band No.  band energies     occupation 
    196       1.7703      2.00000
    197       1.9604      2.00000
    198       2.6270      2.00000
    199       5.9925      0.00000
    200       6.2150      0.00000
    201       6.5468      0.00000

 k-point     6 :       0.5000    0.3333    0.0000
  band No.  band energies     occupation 
    196       1.7792      2.00000
    197       1.9624      2.00000
    198       2.6204      2.00000
    199       5.8392      0.00000
    200       6.2554      0.00000
    201       6.5634      0.00000
```

The highest filled level is 2.627 eV and the lowest empty one 5.839, on the crystal's own zero. The band structure of this state, which has more k-points and is given with its DFT results, found its top 0.000 eV above the mesh's, so at 2.627 eV, and a gap of 3.212.

## The (001) face

The slab has 100 atoms in 1 repeat of the crystal, and as cut is 9.9 Å thick. No thicker one was run in DFT.

This is VASP's electrostatic energy of an electron, averaged over planes, on the slab's own zero. Each pair is a height above the slab's middle in Å and the energy in eV.

```
−11.61 2.841; −11.11 2.841; −10.61 2.841; −10.11 2.842; −9.61 2.843; −9.11 2.844; −8.61 2.846; −8.11 2.848; −7.61 2.848; −7.11 2.837; −6.61 2.776; −6.11 2.500; −5.61 1.235; −5.11 −1.487; −4.61 −3.907; −4.11 −6.368; −3.61 −6.309; −3.11 −3.358; −2.61 −3.834; −2.11 −7.335; −1.61 −5.527; −1.11 −3.803; −0.61 −4.344; −0.11 −6.534; 0.39 −5.383; 0.89 −3.412; 1.39 −3.843; 1.89 −6.474; 2.39 −7.147; 2.89 −3.702; 3.39 −3.876; 3.89 −4.597; 4.39 −1.168; 4.89 1.696; 5.39 3.432; 5.89 3.817; 6.39 3.904; 6.89 3.925; 7.39 3.931; 7.89 3.934; 8.39 3.935; 8.89 3.936; 9.39 3.937; 9.89 3.937; 10.39 3.937; 10.89 3.938; 11.39 3.938
```

The vacuum level, read 1.5 Å from the cell's edge, is 2.841 eV below the slab and 3.937 above it. It changes by 0.001 eV over the next 0.7 Å inward.

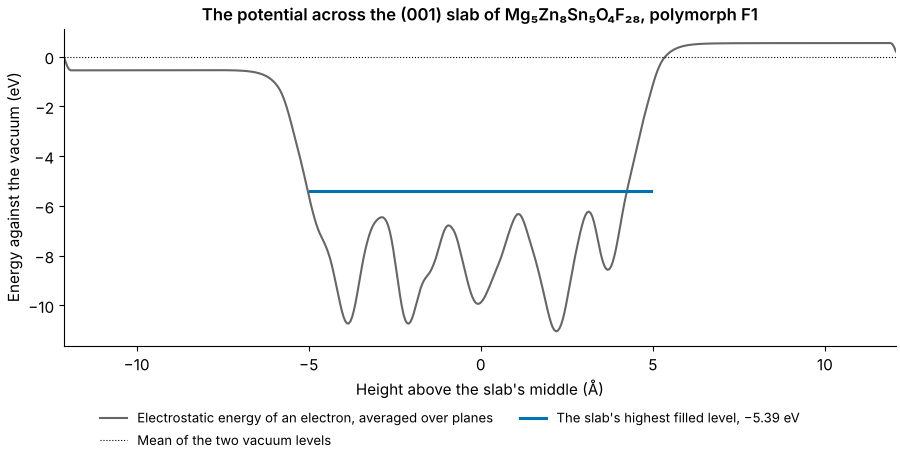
The potential across the (001) slab in r²SCAN+rVV10, with the slab's own highest filled level. The step at the cell's edge is the dipole correction.

VASP printed the potential at each atom's core, and the levels at the k-points of the slab's highest filled one and its lowest empty one:

```
 average (electrostatic) potential at core
       1-125.4800       2-125.4462       3-126.3232       4-126.1078       5-125.5372
       6-125.8133       7-124.5991       8-125.2205       9-124.1189      10-123.6940
      11-124.1836      12-124.7010      13-124.7366      14-125.0332      15-125.0389
      16-124.2570      17-124.3064      18-124.9079      19-124.8875      20-125.5353
      21-125.5251      22-124.1081      23-124.1176      24-125.0934      25-124.5182
      26-124.3344      27-124.5925      28-124.6270      29-124.6117      30-124.6639
      31-124.5594      32-124.3195      33-124.0587      34-124.6745      35-124.8445
      36-124.4837      37-124.3615      38-124.2958      39-124.2582      40-125.2560
      41-125.2458      42-123.6265      43-123.5679      44-123.9555      45-124.0160
      46-124.0793      47-124.1476      48-123.2170      49-124.6524      50-124.4512
      51-124.7258      52-123.9276      53-124.1179      54-124.0155      55-124.5487
      56-123.9296      57-123.8264      58-123.2213      59-123.8336      60-123.2980
      61-123.7741      62-123.8464      63-123.5317      64-122.8726      65 -45.5221
      66 -45.4350      67 -45.0165      68 -45.0375      69 -44.9356      70 -44.9504
      71 -44.4842      72 -45.0976      73 -44.8576      74 -45.1819      75 -74.8855
      76 -75.0440      77 -75.1902      78 -75.1695      79 -74.8265      80 -74.8186
      81 -74.9526      82 -74.9736      83 -74.1487      84 -74.2323      85 -74.4862
      86 -74.4726      87 -74.0664      88 -75.1820      89 -74.0794      90 -75.1183
      91 -87.6417      92 -87.5445      93 -88.6703      94 -88.7004      95 -88.2645
      96 -87.9989      97 -87.0801      98 -87.2828      99 -87.0185     100 -87.4411

 k-point     1 :       0.0000    0.0000    0.0000
  band No.  band energies     occupation 
    394      -3.1090      2.00000
    395      -2.4144      2.00000
    396      -1.9988      2.00000
    397       0.6235      0.00000
    398       0.8151      0.00000
    399       0.9001      0.00000

 k-point     2 :       0.5000    0.0000    0.0000
  band No.  band energies     occupation 
    394      -3.0924      2.00000
    395      -2.4296      2.00000
    396      -2.0093      2.00000
    397       0.6133      0.00000
    398       0.6835      0.00000
    399       0.7386      0.00000
```

The potential at each atom's core, in eV, is compared with that at the same site of the crystal. The atoms marked as inner give the shift between the two zeros, and the others show how far the face's influence reaches.

| Atom | Height (Å) | In the slab | In the crystal | Shift | Inner |
| --- | --- | --- | --- | --- | --- |
| F 9 | −5.26 | −124.119 | −119.497 | −4.622 |  |
| Sn 91 | −4.89 | −87.642 | −82.189 | −5.453 |  |
| Sn 92 | −4.75 | −87.544 | −82.189 | −5.355 |  |
| F 10 | −4.71 | −123.694 | −119.367 | −4.327 |  |
| F 11 | −4.67 | −124.184 | −119.367 | −4.817 |  |
| Sn 94 | −4.25 | −88.700 | −82.920 | −5.781 |  |
| Sn 93 | −4.21 | −88.670 | −82.920 | −5.751 |  |
| F 13 | −4.04 | −124.737 | −119.379 | −5.358 |  |
| F 12 | −4.03 | −124.701 | −119.379 | −5.322 |  |
| F 15 | −3.98 | −125.039 | −119.541 | −5.498 |  |
| F 14 | −3.93 | −125.033 | −119.541 | −5.492 |  |
| O 2 | −3.80 | −125.446 | −120.613 | −4.833 |  |
| O 1 | −3.72 | −125.480 | −120.613 | −4.867 |  |
| Zn 78 | −3.61 | −75.169 | −69.617 | −5.552 |  |
| F 17 | −3.55 | −124.306 | −119.305 | −5.001 |  |
| Zn 75 | −3.53 | −74.885 | −69.758 | −5.127 |  |
| F 16 | −3.48 | −124.257 | −119.305 | −4.952 |  |
| Zn 76 | −3.45 | −75.044 | −69.758 | −5.286 |  |
| Zn 77 | −3.35 | −75.190 | −69.617 | −5.573 |  |
| O 3 | −2.95 | −126.323 | −120.857 | −5.467 |  |
| O 4 | −2.87 | −126.108 | −120.857 | −5.251 |  |
| F 19 | −2.31 | −124.888 | −119.467 | −5.420 |  |
| Zn 80 | −2.29 | −74.819 | −69.519 | −5.300 |  |
| F 18 | −2.29 | −124.908 | −119.467 | −5.441 |  |
| Zn 79 | −2.21 | −74.826 | −69.519 | −5.308 |  |
| F 21 | −2.21 | −125.525 | −119.491 | −6.034 |  |
| F 23 | −2.20 | −124.118 | −118.826 | −5.292 |  |
| F 22 | −2.18 | −124.108 | −118.826 | −5.282 |  |
| F 20 | −2.17 | −125.535 | −119.491 | −6.044 |  |
| Mg 66 | −2.09 | −45.435 | −40.252 | −5.183 |  |
| Mg 65 | −2.08 | −45.522 | −40.252 | −5.270 |  |
| F 25 | −2.04 | −124.518 | −119.780 | −4.738 |  |
| F 24 | −2.03 | −125.093 | −119.780 | −5.314 |  |
| F 26 | −1.56 | −124.334 | −119.145 | −5.190 | yes |
| F 27 | −1.56 | −124.593 | −119.145 | −5.448 | yes |
| Sn 95 | −1.56 | −88.264 | −82.953 | −5.312 | yes |
| Sn 96 | −1.56 | −87.999 | −82.953 | −5.046 | yes |
| F 28 | −1.30 | −124.627 | −119.411 | −5.216 | yes |
| F 29 | −1.30 | −124.612 | −119.411 | −5.201 | yes |
| Mg 67 | −0.87 | −45.017 | −39.916 | −5.100 | yes |
| Mg 68 | −0.87 | −45.038 | −39.916 | −5.121 | yes |
| F 30 | −0.58 | −124.664 | −119.662 | −5.002 | yes |
| F 31 | −0.58 | −124.559 | −119.662 | −4.897 | yes |
| Mg 69 | −0.56 | −44.936 | −39.876 | −5.060 | yes |
| Mg 70 | −0.56 | −44.950 | −39.876 | −5.075 | yes |
| F 32 | −0.47 | −124.320 | −119.080 | −5.239 | yes |
| F 33 | −0.47 | −124.059 | −119.080 | −4.979 | yes |
| F 34 | −0.13 | −124.674 | −119.659 | −5.015 | yes |
| F 35 | −0.13 | −124.844 | −119.659 | −5.185 | yes |
| F 36 | −0.12 | −124.484 | −119.652 | −4.832 | yes |
| F 37 | −0.12 | −124.362 | −119.652 | −4.710 | yes |
| F 38 | 0.07 | −124.296 | −119.262 | −5.033 | yes |
| F 39 | 0.07 | −124.258 | −119.262 | −4.996 | yes |
| F 40 | 0.18 | −125.256 | −120.082 | −5.174 | yes |
| F 41 | 0.18 | −125.246 | −120.082 | −5.163 | yes |
| Zn 81 | 0.23 | −74.953 | −69.928 | −5.025 | yes |
| Zn 82 | 0.23 | −74.974 | −69.928 | −5.046 | yes |
| F 42 | 0.56 | −123.626 | −119.174 | −4.452 | yes |
| F 43 | 0.56 | −123.568 | −119.174 | −4.394 | yes |
| Mg 71 | 0.64 | −44.484 | −39.984 | −4.500 | yes |
| Mg 72 | 0.64 | −45.098 | −39.984 | −5.113 | yes |
| F 44 | 0.68 | −123.956 | −119.452 | −4.504 | yes |
| F 45 | 0.68 | −124.016 | −119.452 | −4.564 | yes |
| Mg 73 | 0.99 | −44.858 | −40.022 | −4.836 | yes |
| Mg 74 | 0.99 | −45.182 | −40.022 | −5.160 | yes |
| F 46 | 1.35 | −124.079 | −119.404 | −4.675 | yes |
| F 47 | 1.35 | −124.148 | −119.404 | −4.743 | yes |
| F 48 | 1.69 | −123.217 | −119.334 | −3.883 | yes |
| F 49 | 1.69 | −124.652 | −119.334 | −5.319 | yes |
| Sn 97 | 1.79 | −87.080 | −82.688 | −4.392 | yes |
| Sn 98 | 1.79 | −87.283 | −82.688 | −4.595 | yes |
| O 6 | 2.10 | −125.813 | −120.853 | −4.960 |  |
| F 50 | 2.11 | −124.451 | −119.201 | −5.250 |  |
| O 5 | 2.13 | −125.537 | −120.853 | −4.684 |  |
| F 51 | 2.15 | −124.726 | −119.201 | −5.525 |  |
| F 54 | 2.26 | −124.016 | −119.431 | −4.584 |  |
| Zn 83 | 2.30 | −74.149 | −69.658 | −4.491 |  |
| Zn 86 | 2.31 | −74.473 | −69.483 | −4.990 |  |
| Zn 85 | 2.31 | −74.486 | −69.483 | −5.003 |  |
| Zn 84 | 2.32 | −74.232 | −69.658 | −4.574 |  |
| F 52 | 2.42 | −123.928 | −118.856 | −5.072 |  |
| F 53 | 2.45 | −124.118 | −118.856 | −5.262 |  |
| F 55 | 2.51 | −124.549 | −119.431 | −5.117 |  |
| F 56 | 2.84 | −123.930 | −119.451 | −4.479 |  |
| F 57 | 2.85 | −123.826 | −119.451 | −4.375 |  |
| Zn 88 | 3.07 | −75.182 | −69.681 | −5.501 |  |
| Zn 87 | 3.35 | −74.066 | −69.681 | −4.386 |  |
| Zn 90 | 3.51 | −75.118 | −69.949 | −5.169 |  |
| F 58 | 3.55 | −123.221 | −119.866 | −3.355 |  |
| O 7 | 3.57 | −124.599 | −120.717 | −3.882 |  |
| F 59 | 3.63 | −123.834 | −119.866 | −3.968 |  |
| F 60 | 3.71 | −123.298 | −119.288 | −4.010 |  |
| Zn 89 | 3.71 | −74.079 | −69.949 | −4.131 |  |
| F 61 | 3.72 | −123.774 | −119.288 | −4.486 |  |
| O 8 | 3.78 | −125.221 | −120.717 | −4.503 |  |
| F 63 | 4.16 | −123.532 | −119.181 | −4.350 |  |
| F 62 | 4.20 | −123.846 | −119.181 | −4.665 |  |
| Sn 99 | 4.24 | −87.019 | −82.345 | −4.673 |  |
| Sn 100 | 4.29 | −87.441 | −82.345 | −5.096 |  |
| F 64 | 4.68 | −122.873 | −119.497 | −3.376 |  |

The 38 inner atoms' mean shift is −4.926 eV, with a scatter of 0.252 about a slope that, if it went on, would drop 1.03 eV from the middle to a side.

No band edges are taken from this face, since its two sides differ, and its middle holds a field of about 0.2 V/Å, in a slab 10 Å thick. Its own highest filled level lies 4.84 and 5.94 eV under the vacuum below and above.

## The (010) face

The slab has 50 atoms in 1 repeat of the crystal, and as cut is 8.6 Å thick. No thicker one was run in DFT.

This is VASP's electrostatic energy of an electron, averaged over planes, on the slab's own zero. Each pair is a height above the slab's middle in Å and the energy in eV.

```
−10.98 3.860; −10.48 3.860; −9.98 3.860; −9.48 3.860; −8.98 3.860; −8.48 3.860; −7.98 3.859; −7.48 3.858; −6.98 3.857; −6.48 3.853; −5.98 3.841; −5.48 3.784; −4.98 3.457; −4.48 1.320; −3.98 −2.607; −3.48 −8.778; −2.98 −10.286; −2.48 −5.781; −1.98 −0.666; −1.48 −3.613; −0.98 −7.759; −0.48 −9.406; 0.02 −8.387; 0.52 −4.499; 1.02 −3.657; 1.52 −2.782; 2.02 −0.610; 2.52 −4.228; 3.02 −11.766; 3.52 −9.885; 4.02 −2.797; 4.52 0.721; 5.02 2.894; 5.52 3.199; 6.02 3.249; 6.52 3.257; 7.02 3.258; 7.52 3.257; 8.02 3.256; 8.52 3.256; 9.02 3.256; 9.52 3.255; 10.02 3.255; 10.52 3.255; 11.02 3.255
```

The vacuum level, read 1.5 Å from the cell's edge, is 3.860 eV below the slab and 3.255 above it. It changes by 0.001 eV over the next 0.7 Å inward.

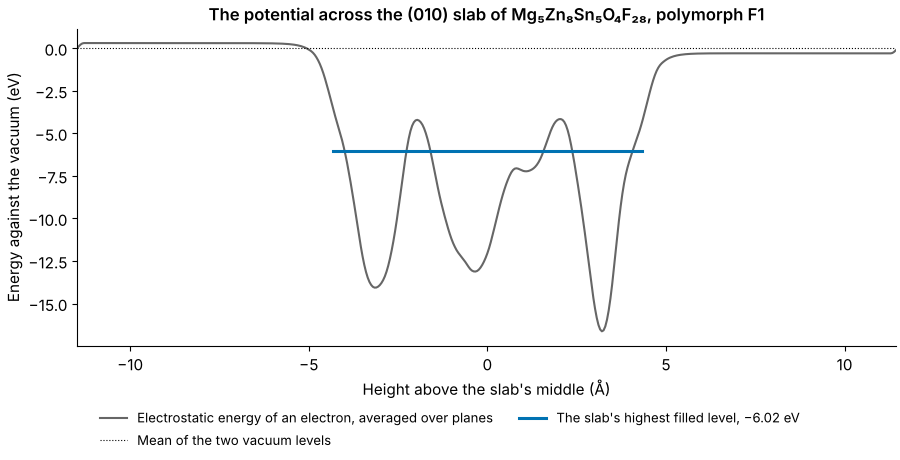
The potential across the (010) slab in r²SCAN+rVV10, with the slab's own highest filled level. The step at the cell's edge is the dipole correction.

VASP printed the potential at each atom's core, and the levels at the k-points of the slab's highest filled one and its lowest empty one:

```
 average (electrostatic) potential at core
       1-125.6720       2-125.6893       3-125.9991       4-125.8456       5-122.8418
       6-122.9063       7-124.2036       8-124.4740       9-123.7991      10-123.9124
      11-124.9057      12-124.1865      13-124.2533      14-124.0889      15-125.4091
      16-124.0192      17-124.7701      18-124.5989      19-125.1636      20-124.7927
      21-124.8700      22-124.6321      23-124.4973      24-124.1444      25-124.9991
      26-124.8227      27-124.5266      28-124.6347      29-125.1914      30-124.9334
      31-123.0066      32-123.2314      33 -45.8162      34 -44.6516      35 -45.3131
      36 -44.9395      37 -46.0370      38 -74.9731      39 -74.4705      40 -74.2746
      41 -74.6396      42 -74.6293      43 -75.0087      44 -74.9466      45 -75.5659
      46 -87.3119      47 -87.2790      48 -88.0831      49 -87.8505      50 -88.2267

 k-point     2 :       0.3333    0.0000    0.0000
  band No.  band energies     occupation 
    196      -3.3693      2.00000
    197      -3.1331      2.00000
    198      -2.4657      2.00000
    199       0.8625      0.00000
    200       1.0212      0.00000
    201       1.2603      0.00000

 k-point     3 :       0.0000    0.5000    0.0000
  band No.  band energies     occupation 
    196      -3.6230      2.00000
    197      -3.0447      2.00000
    198      -2.4916      2.00000
    199       0.6024      0.00000
    200       0.8172      0.00000
    201       0.9752      0.00000
```

The potential at each atom's core, in eV, is compared with that at the same site of the crystal. The atoms marked as inner give the shift between the two zeros, and the others show how far the face's influence reaches.

| Atom | Height (Å) | In the slab | In the crystal | Shift | Inner |
| --- | --- | --- | --- | --- | --- |
| F 5 | −4.28 | −122.842 | −119.145 | −3.697 |  |
| F 6 | −4.05 | −122.906 | −119.404 | −3.502 |  |
| F 7 | −3.58 | −124.204 | −119.305 | −4.899 |  |
| F 8 | −3.50 | −124.474 | −119.080 | −5.394 |  |
| Sn 46 | −3.31 | −87.312 | −82.345 | −4.966 |  |
| F 9 | −3.29 | −123.799 | −118.856 | −4.943 |  |
| Mg 34 | −3.17 | −44.652 | −39.876 | −4.776 |  |
| F 10 | −3.14 | −123.912 | −119.181 | −4.731 |  |
| Zn 38 | −3.12 | −74.973 | −69.519 | −5.454 |  |
| Zn 39 | −3.08 | −74.471 | −69.758 | −4.712 |  |
| Mg 33 | −3.05 | −45.816 | −40.022 | −5.794 |  |
| O 1 | −2.78 | −125.672 | −120.613 | −5.059 |  |
| F 11 | −2.72 | −124.906 | −119.662 | −5.243 |  |
| Zn 40 | −2.71 | −74.275 | −69.483 | −4.792 |  |
| F 12 | −2.47 | −124.186 | −119.201 | −4.985 |  |
| F 13 | −1.70 | −124.253 | −119.467 | −4.786 | yes |
| F 14 | −1.54 | −124.089 | −119.262 | −4.826 | yes |
| O 2 | −1.20 | −125.689 | −120.717 | −4.972 | yes |
| O 3 | −1.19 | −125.999 | −120.857 | −5.142 | yes |
| F 15 | −1.15 | −125.409 | −120.082 | −5.327 | yes |
| F 16 | −0.99 | −124.019 | −119.367 | −4.653 | yes |
| O 4 | −0.67 | −125.846 | −120.853 | −4.993 | yes |
| Sn 47 | −0.54 | −87.279 | −82.189 | −5.090 | yes |
| Sn 48 | −0.34 | −88.083 | −82.953 | −5.130 | yes |
| Zn 41 | −0.27 | −74.640 | −69.681 | −4.959 | yes |
| Zn 42 | −0.17 | −74.629 | −69.617 | −5.012 | yes |
| Zn 43 | 0.01 | −75.009 | −69.928 | −5.081 | yes |
| Sn 49 | 0.13 | −87.850 | −82.688 | −5.163 | yes |
| F 17 | 0.77 | −124.770 | −119.780 | −4.990 | yes |
| F 18 | 0.98 | −124.599 | −119.497 | −5.102 | yes |
| F 19 | 1.21 | −125.164 | −119.652 | −5.512 | yes |
| F 20 | 1.29 | −124.793 | −119.541 | −5.251 | yes |
| F 21 | 1.32 | −124.870 | −119.451 | −5.419 | yes |
| F 22 | 1.68 | −124.632 | −119.659 | −4.973 | yes |
| F 23 | 1.68 | −124.497 | −119.431 | −5.066 | yes |
| F 24 | 2.78 | −124.144 | −118.826 | −5.319 |  |
| Mg 35 | 2.82 | −45.313 | −40.252 | −5.061 |  |
| Zn 44 | 2.84 | −74.947 | −69.949 | −4.998 |  |
| Mg 37 | 3.06 | −46.037 | −39.916 | −6.121 |  |
| F 25 | 3.07 | −124.999 | −119.452 | −5.547 |  |
| Mg 36 | 3.23 | −44.940 | −39.984 | −4.955 |  |
| Zn 45 | 3.23 | −75.566 | −69.658 | −5.908 |  |
| F 28 | 3.24 | −124.635 | −119.288 | −5.347 |  |
| F 26 | 3.26 | −124.823 | −119.491 | −5.331 |  |
| F 27 | 3.27 | −124.527 | −119.379 | −5.148 |  |
| F 29 | 3.33 | −125.191 | −119.866 | −5.325 |  |
| Sn 50 | 3.37 | −88.227 | −82.920 | −5.307 |  |
| F 30 | 3.52 | −124.933 | −119.174 | −5.759 |  |
| F 31 | 4.19 | −123.007 | −119.411 | −3.595 |  |
| F 32 | 4.24 | −123.231 | −119.334 | −3.898 |  |

The 20 inner atoms' mean shift is −5.072 eV, with a scatter of 0.174 about a slope that, if it went on, would drop 0.39 eV from the middle to a side.

No band edges are taken from this face, since its two sides differ, and its middle holds a field of about 0.09 V/Å, in a slab 9 Å thick. Its own highest filled level lies 6.33 and 5.72 eV under the vacuum below and above.

## Limits

The faces are clean and in vacuum. Water, adsorbates or another termination add dipoles, which would move these levels. Spin–orbit coupling is left out, and would move an edge that lies on a heavy element. (001) gives no band edges, since its two sides differ, and its middle holds a field of about 0.2 V/Å, in a slab 10 Å thick. (010) gives no band edges, since its two sides differ, and its middle holds a field of about 0.09 V/Å, in a slab 9 Å thick.
